# Raman spectrum: In3Ag3N4O16, polymorph S10

The nominal charges in In3Ag3N4O16 are In +3, Ag +1, N +5 and O -2.

## The Raman tensors

A vibration scatters light if it changes the polarisability. The modes are from r²SCAN+rVV10. Third-order perturbation theory in r²SCAN, in our DFT code, gives how a shift of each atom changes the cell's polarisability. It also gives an estimate of its own error.

It returned these slopes of the polarisability in Å², for a shift of each atom along each axis, and 0.019 Å² as its estimate of any one's error. They were then made to sum to zero over the atoms, and averaged over the symmetry.

| Atom | Shift | xx | yy | zz | yz | xz | xy |
| --- | --- | --- | --- | --- | --- | --- | --- |
| N1 | x | -1.2225 | 1.2404 | -0.8345 | -1.6004 | 0.1042 | 0.9200 |
| N1 | y | 0.3685 | -4.7484 | 3.9531 | 0.3747 | -1.4871 | 0.8051 |
| N1 | z | 0.2148 | 0.3568 | 0.1937 | 2.0924 | -0.3533 | -1.1557 |
| N2 | x | 0.9385 | 2.5068 | -0.5163 | -1.1514 | 1.2645 | -1.1794 |
| N2 | y | -0.8743 | -0.0420 | -1.0213 | -3.6402 | 0.1060 | 0.5314 |
| N2 | z | -0.1848 | -3.1551 | 3.2025 | -0.3385 | -0.9024 | -0.6360 |
| N3 | x | 0.3931 | 0.0816 | 2.3166 | -0.3774 | -0.3709 | 1.0147 |
| N3 | y | 2.7877 | -1.2689 | 3.4691 | 3.2429 | -0.9292 | -2.0329 |
| N3 | z | 0.1427 | -1.7134 | -1.7492 | 1.5927 | 1.4627 | 0.5543 |
| N4 | x | -0.9503 | 0.2085 | -1.7809 | 0.5779 | 0.7795 | -0.7351 |
| N4 | y | -2.6958 | 2.3033 | -1.8852 | -3.1570 | 0.7741 | 1.3804 |
| N4 | z | 0.2813 | 2.4606 | 3.8462 | -1.1055 | -2.1359 | 0.2796 |
| O1 | x | 3.7345 | 4.9081 | 3.3024 | 0.1894 | -2.4541 | -0.4156 |
| O1 | y | -0.1428 | 1.1661 | -0.4351 | -0.5865 | 0.2891 | 0.4808 |
| O1 | z | -1.2064 | -7.7908 | -10.8238 | 1.5411 | 1.4169 | 1.6102 |
| O2 | x | -0.1638 | -0.1003 | -0.2082 | -0.1512 | -0.1728 | -1.4607 |
| O2 | y | 0.8775 | -8.3320 | -0.2313 | -1.2334 | -0.0812 | 0.1246 |
| O2 | z | 0.5018 | 0.6956 | 2.0398 | 0.5892 | -0.4215 | -0.1686 |
| O3 | x | 4.4181 | 5.2516 | 3.3014 | 0.1629 | -2.5411 | 1.0163 |
| O3 | y | 1.7301 | 3.1645 | -0.0132 | -2.7558 | -1.0001 | 1.6286 |
| O3 | z | -2.7437 | -9.5281 | -12.1994 | -0.7548 | 2.3878 | -0.2375 |
| O4 | x | 0.0789 | -0.3181 | 0.1501 | 0.0954 | 0.1309 | 1.5341 |
| O4 | y | -1.1323 | 8.6427 | 1.1496 | 1.8776 | 0.1217 | -0.0975 |
| O4 | z | -0.6836 | -0.7707 | -0.6640 | 0.0717 | 0.1190 | -0.2351 |
| O5 | x | -1.6143 | -3.7844 | -2.1638 | 1.8455 | -0.2663 | 3.5624 |
| O5 | y | 5.6318 | 18.0250 | 7.6866 | -2.7752 | -0.3682 | -2.3485 |
| O5 | z | -1.1702 | -0.9603 | -0.6945 | 2.2424 | 0.0202 | 1.3990 |
| O6 | x | -1.8856 | -2.7219 | -0.9370 | -0.4298 | 0.3758 | -1.1561 |
| O6 | y | -0.9947 | -12.3735 | -6.0603 | 0.8496 | 0.8993 | -0.5542 |
| O6 | z | -1.5526 | 0.6572 | 0.9125 | -2.3917 | -0.1392 | -0.5381 |
| O7 | x | -1.4549 | -2.5381 | -1.1037 | 0.3459 | 0.6972 | 3.7109 |
| O7 | y | 3.1806 | 9.6225 | 4.8565 | -0.2286 | -0.4477 | -2.1035 |
| O7 | z | 0.9434 | 3.3867 | 4.0971 | 1.8664 | -0.5007 | 1.2323 |
| O8 | x | -3.6130 | -5.2581 | -1.9265 | 0.7202 | 0.8956 | -1.1149 |
| O8 | y | -2.5238 | -16.0069 | -4.4614 | 5.1772 | -0.4295 | 1.6421 |
| O8 | z | 1.0980 | 6.4239 | 3.0021 | -2.4608 | -0.1721 | -0.5750 |
| O9 | x | 1.2997 | 1.6753 | 0.4961 | 0.3972 | -0.0360 | 0.5269 |
| O9 | y | 1.9800 | 12.6660 | 6.1932 | -1.4321 | -1.0000 | 0.3661 |
| O9 | z | 1.4706 | -0.8772 | -0.4778 | 2.3680 | -0.1131 | 0.1792 |
| O10 | x | -4.3370 | -5.4902 | -4.3331 | -0.4823 | 2.4016 | -0.3924 |
| O10 | y | -2.6062 | -4.7978 | -2.0687 | 1.8562 | 1.1780 | -1.5128 |
| O10 | z | 2.8768 | 8.4541 | 11.5543 | 1.0170 | -2.2335 | -0.7089 |
| O11 | x | 0.1229 | -0.4274 | -0.6028 | -0.0989 | -0.0015 | 1.0206 |
| O11 | y | 1.9922 | 3.8586 | 3.1638 | 0.2572 | -0.5613 | -0.1843 |
| O11 | z | 3.7215 | 5.9345 | 9.6079 | 3.0393 | -1.8443 | -0.8812 |
| O12 | x | 5.6417 | 6.1611 | 6.3967 | 0.1664 | -2.3776 | -1.4123 |
| O12 | y | -2.2078 | -5.8191 | -6.3915 | -0.6962 | 0.9962 | 1.4762 |
| O12 | z | -2.9855 | -7.7406 | -12.1252 | -1.6310 | 2.4700 | 1.1432 |
| O13 | x | -1.6643 | -2.9156 | -1.0350 | -0.9799 | 1.7462 | 2.5210 |
| O13 | y | 3.8538 | 7.6567 | 5.7304 | 3.3632 | -1.5393 | -1.2788 |
| O13 | z | 1.6712 | 1.6265 | 5.3119 | 2.5957 | -0.1844 | 0.1533 |
| O14 | x | 0.1262 | 0.1993 | 0.2766 | 0.1293 | 0.0977 | -1.3646 |
| O14 | y | -2.0424 | -4.4372 | -3.5845 | -1.1166 | 0.4101 | -0.0358 |
| O14 | z | -3.7511 | -6.1868 | -8.8506 | -1.0614 | 1.0730 | -1.1857 |
| O15 | x | 2.4059 | 2.8933 | 0.7715 | 0.4799 | -2.1305 | -2.2069 |
| O15 | y | -4.1992 | -8.2640 | -6.1978 | -3.3864 | 1.7567 | 2.2401 |
| O15 | z | -1.9137 | -2.0914 | -6.5725 | -2.7080 | 0.7869 | -0.8483 |
| O16 | x | -3.9178 | -5.1537 | -3.2089 | 1.1203 | 2.2791 | -1.9231 |
| O16 | y | -3.8611 | -7.4657 | -6.5962 | 2.5907 | 1.9818 | -1.6075 |
| O16 | z | 2.1854 | 5.3695 | 9.9093 | -3.5080 | -1.2653 | -0.3189 |
| Ag1 | x | 0.6924 | 1.0537 | 0.3753 | -0.3719 | -1.2039 | 0.1692 |
| Ag1 | y | 0.7652 | 0.6611 | 0.4568 | -0.1026 | -0.1038 | 0.3501 |
| Ag1 | z | 0.0338 | 1.4451 | 0.7632 | -0.1144 | -0.5723 | 0.7096 |
| Ag2 | x | 0.2609 | 1.3225 | -0.0134 | -0.5891 | 0.5335 | -0.7841 |
| Ag2 | y | 0.7594 | 2.4761 | 1.9863 | 0.9216 | -0.9814 | 0.9845 |
| Ag2 | z | -0.1470 | 0.3033 | 1.5657 | 0.3756 | -0.1112 | -0.6627 |
| Ag3 | x | 0.4666 | 0.8093 | 1.0495 | -0.0354 | 0.3537 | -1.9048 |
| Ag3 | y | -0.8628 | 4.0238 | 0.4163 | 0.4297 | 0.3193 | -0.3088 |
| Ag3 | z | 0.3886 | 1.6411 | 0.4012 | -1.1896 | 0.1729 | -0.9278 |
| In1 | x | 0.0239 | 0.2090 | 0.5442 | 0.1088 | 0.4073 | 0.8744 |
| In1 | y | 4.6740 | -1.0677 | 6.7916 | 0.7552 | -0.9064 | -0.3833 |
| In1 | z | -0.1907 | 0.9766 | -1.0402 | -0.1911 | 0.0085 | 1.2122 |
| In2 | x | 0.1076 | 0.1397 | -0.3792 | -0.0836 | -0.4841 | -0.7809 |
| In2 | y | -4.2724 | 1.1284 | -6.2575 | -0.2623 | 0.8248 | 0.5759 |
| In2 | z | 0.5427 | -0.0250 | -0.7042 | -1.5499 | 0.8405 | 0.2697 |
| In3 | x | 0.1127 | 0.0474 | 0.0631 | 0.0123 | -0.0280 | -0.0395 |
| In3 | y | -0.1853 | -0.7717 | -0.6494 | -0.3227 | 0.1780 | -0.1381 |
| In3 | z | 0.4565 | 1.1078 | -0.5059 | -0.3868 | 0.1908 | 0.3372 |

Summing over the atoms with a mode's eigenvector, over the roots of the masses, gives its Raman tensor, in Å²/√amu. A degenerate mode has one for each partner.

| cm⁻¹ | Symmetry | xx | yy | zz | yz | xz | xy |
| --- | --- | --- | --- | --- | --- | --- | --- |
| 29.0 | A | -0.018 | -0.347 | -0.115 | 0.030 | 0.030 | 0.165 |
| 35.1 | A | -0.092 | 0.259 | 0.279 | 0.005 | -0.033 | -0.012 |
| 39.7 | A | 0.014 | -0.105 | -0.042 | -0.003 | -0.040 | -0.046 |
| 42.3 | A | 0.048 | -0.070 | -0.066 | -0.081 | -0.099 | 0.054 |
| 46.6 | A | 0.001 | 0.220 | 0.172 | 0.011 | 0.026 | -0.071 |
| 50.7 | A | -0.003 | 0.061 | 0.095 | 0.032 | -0.023 | -0.074 |
| 55.4 | A | 0.014 | 0.235 | 0.290 | 0.022 | -0.066 | -0.050 |
| 66.2 | A | -0.055 | -0.338 | 0.145 | 0.042 | 0.028 | 0.068 |
| 68.2 | A | 0.101 | 0.048 | -0.132 | 0.003 | -0.043 | -0.019 |
| 70.1 | A | 0.029 | -0.126 | 0.082 | 0.099 | -0.058 | -0.027 |
| 79.9 | A | -0.262 | -0.001 | 0.362 | 0.043 | 0.126 | -0.079 |
| 85.4 | A | 0.027 | 0.201 | 0.137 | -0.058 | 0.010 | 0.062 |
| 86.9 | A | 0.296 | 0.001 | -0.054 | -0.081 | -0.048 | 0.138 |
| 89.9 | A | -0.120 | -0.286 | 0.051 | 0.360 | 0.015 | 0.271 |
| 99.0 | A | -0.091 | -0.095 | 0.017 | -0.059 | 0.049 | 0.224 |
| 108.8 | A | -0.075 | -0.147 | -0.063 | 0.036 | -0.027 | 0.029 |
| 110.8 | A | -0.340 | -0.066 | 0.100 | -0.207 | 0.081 | -0.022 |
| 116.7 | A | 0.284 | 0.275 | -0.007 | 0.152 | -0.045 | -0.140 |
| 120.1 | A | -0.052 | 0.181 | -0.099 | -0.074 | -0.098 | -0.151 |
| 121.7 | A | -0.138 | -0.291 | -0.152 | 0.098 | 0.033 | 0.154 |
| 127.5 | A | 0.280 | 0.243 | -0.004 | -0.135 | -0.182 | -0.302 |
| 135.8 | A | -0.025 | -0.093 | -0.401 | -0.042 | -0.025 | -0.358 |
| 139.2 | A | 0.418 | 0.509 | -0.331 | -0.086 | -0.222 | -0.441 |
| 147.8 | A | -0.306 | -0.379 | -0.082 | -0.016 | 0.226 | 0.677 |
| 154.5 | A | -0.021 | 0.081 | -0.272 | -0.155 | -0.121 | -0.020 |
| 158.9 | A | -0.512 | 0.065 | 0.593 | 0.008 | 0.151 | 0.123 |
| 161.1 | A | -0.039 | 0.265 | 0.134 | 0.014 | -0.013 | -0.284 |
| 163.2 | A | -0.272 | -0.584 | 0.560 | 0.365 | 0.375 | 0.579 |
| 167.2 | A | 0.274 | 0.165 | -0.228 | 0.293 | -0.109 | 0.072 |
| 173.5 | A | -0.037 | -0.194 | -0.022 | -0.237 | 0.145 | -0.338 |
| 179.2 | A | -0.036 | -0.080 | -0.236 | -0.160 | -0.062 | -0.090 |
| 188.1 | A | -0.238 | 0.041 | 0.311 | 0.597 | 0.010 | 0.362 |
| 204.8 | A | -0.121 | -0.053 | 0.368 | -0.326 | 0.415 | -0.664 |
| 212.4 | A | 0.469 | 0.332 | 0.245 | 0.131 | -0.060 | -0.200 |
| 215.8 | A | -0.060 | -0.031 | 0.030 | -0.044 | 0.046 | -0.136 |
| 232.2 | A | 0.127 | 0.173 | -0.067 | -0.135 | -0.098 | -0.470 |
| 236.1 | A | -1.000 | -0.562 | 0.481 | -0.227 | 0.299 | -0.543 |
| 244.4 | A | 0.622 | -0.693 | -1.138 | 0.033 | -0.269 | 0.413 |
| 250.3 | A | -0.372 | 0.593 | 0.132 | -0.400 | 0.209 | -0.246 |
| 259.8 | A | -0.471 | -0.496 | 0.282 | -0.194 | 0.081 | -0.354 |
| 274.5 | A | 0.078 | 0.148 | 0.200 | 0.009 | -0.056 | 0.097 |
| 339.1 | A | 0.067 | 0.200 | -0.181 | -0.017 | -0.132 | -0.556 |
| 360.4 | A | -0.306 | -0.477 | -0.181 | 0.237 | -0.039 | -0.257 |
| 422.2 | A | 0.682 | 1.155 | 0.974 | 0.287 | -0.250 | -0.160 |
| 430.5 | A | 0.020 | 0.057 | 0.011 | 0.005 | 0.000 | -0.003 |
| 458.8 | A | 1.324 | 2.089 | 2.865 | 0.655 | -0.442 | 0.145 |
| 493.9 | A | 0.645 | 0.936 | 1.648 | 0.452 | -0.325 | -0.183 |
| 519.2 | A | 0.106 | 0.257 | 0.413 | 0.091 | -0.083 | -0.096 |
| 578.5 | A | -0.033 | -0.102 | -0.074 | -0.033 | 0.018 | 0.485 |
| 614.3 | A | 0.052 | -0.105 | -0.155 | -0.105 | -0.001 | -0.044 |
| 700.0 | A | -0.109 | -0.146 | -0.174 | -0.182 | 0.180 | -0.142 |
| 705.3 | A | 0.184 | 0.584 | -0.174 | -0.654 | 0.026 | 0.367 |
| 708.6 | A | 0.140 | 2.105 | 0.091 | 0.536 | -0.026 | -0.082 |
| 708.9 | A | 0.068 | -0.364 | -0.233 | -0.229 | 0.059 | 0.180 |
| 713.3 | A | -0.556 | 1.287 | 0.379 | 0.624 | -0.066 | 0.037 |
| 716.7 | A | 0.007 | -1.897 | 0.247 | -0.402 | -0.284 | 0.480 |
| 726.3 | A | 0.054 | 1.100 | -0.476 | -0.599 | 0.211 | 0.070 |
| 750.3 | A | 0.042 | 0.853 | -0.144 | -0.393 | 0.046 | 0.076 |
| 751.7 | A | -0.115 | 0.985 | -0.688 | -1.007 | -0.049 | 0.314 |
| 786.0 | A | -0.074 | 0.522 | 0.192 | -0.047 | -0.180 | -0.039 |
| 786.2 | A | -0.038 | -0.053 | 0.231 | -0.169 | 0.107 | 0.567 |
| 788.2 | A | -0.256 | -0.224 | -0.475 | 0.204 | -0.143 | 0.452 |
| 791.1 | A | -0.034 | -0.342 | -0.314 | -0.436 | 0.117 | 0.376 |
| 1050.8 | A | 1.107 | 4.361 | 2.251 | -0.511 | -0.230 | -0.537 |
| 1068.2 | A | 1.990 | 4.481 | 3.920 | -1.126 | -0.689 | -0.480 |
| 1074.7 | A | 1.990 | 4.935 | 4.392 | 0.122 | -1.004 | -0.300 |
| 1077.4 | A | 2.140 | 5.932 | 4.970 | 0.458 | -1.107 | -0.112 |
| 1308.9 | A | -0.401 | -0.814 | -1.462 | 0.671 | 0.371 | 0.335 |
| 1326.1 | A | 0.348 | -0.028 | -0.901 | 1.499 | 0.405 | -0.805 |
| 1347.7 | A | 0.159 | -0.800 | -1.053 | 0.168 | 0.422 | -0.323 |
| 1371.8 | A | 0.360 | -0.726 | -0.766 | 0.417 | 0.363 | -0.219 |
| 1394.8 | A | 0.270 | 0.967 | 0.924 | -0.252 | -0.389 | -0.177 |
| 1410.0 | A | -0.711 | -0.105 | -1.151 | -0.921 | 0.415 | 0.595 |
| 1436.9 | A | 1.001 | -2.257 | 1.985 | 1.387 | -0.935 | -0.078 |
| 1459.0 | A | -0.466 | -2.128 | 0.255 | 0.851 | -0.089 | -0.033 |

## The lines of a powder

A powder sees only a tensor's mean a and its anisotropy γ, summed in squares over any partners. The activity, here for each primitive cell, is 45a² + 7γ², and the depolarisation ratio is 3γ²/(45a² + 4γ²), which is 0.75 unless the mode keeps the whole symmetry. For the strongest line, at 1077 cm⁻¹ (A), a² = 18.9001 and γ² = 16.0015 Å⁴/amu, so 45a² + 7γ² = 962.52. A line's area is the activity times (ν₀ − ν)⁴ (n + 1)/ν, where ν₀ is the laser's 18,797 cm⁻¹ and n is the mode's occupation, here 0.006 at 300 K. These modes include polar ones. Light that is sent straight back makes a wave along its own path, whose field mixes those modes and moves some of their scattering to other frequencies. So the waves were found for 300 directions, and each one's scattering was shared among the modes that it is made of, with a weight of 1/(1 + (Δ/15 cm⁻¹)⁴) for its distance Δ from each. That usually lowers a polar line's activity, and mixing can raise it. The depolarisation ratios are those of the plain tensors. For this line the activity that is seen becomes 902.83. As the share of the light that is sent straight back, this line's is 151 × 10⁻⁹ per cm and steradian.

| cm⁻¹ | Symmetry | a² | γ² | Activity (Å⁴/amu) | Activity seen | Depolarisation | Area (strongest = 100) | Kinetic energy and motion |
| --- | --- | --- | --- | --- | --- | --- | --- | --- |
| 29.0 | A | 0.0256 | 0.173 | 2.36 | 1.84 | 0.28 | 72.8 | Ag 79% |
| 35.1 | A | 0.0221 | 0.135 | 1.94 | 1.45 | 0.26 | 39.7 | O 35%, In 31%, Ag 29% |
| 39.7 | A | 0.0020 | 0.0219 | 0.242 | 0.341 | 0.37 | 7.4 | Ag 57%, In 26%, O 15% |
| 42.3 | A | 0.0009 | 0.0715 | 0.539 | 0.928 | 0.66 | 17.8 | Ag 76%, O 19% |
| 46.6 | A | 0.0172 | 0.0572 | 1.17 | 1.08 | 0.17 | 17.3 | Ag 44%, In 29%, O 25% |
| 50.7 | A | 0.0026 | 0.0284 | 0.316 | 0.362 | 0.37 | 4.9 | Ag 59%, In 23%, O 16% |
| 55.4 | A | 0.0323 | 0.0865 | 2.06 | 1.96 | 0.14 | 22.5 | Ag 38%, O 37%, In 22% |
| 66.2 | A | 0.0068 | 0.198 | 1.69 | 1.45 | 0.54 | 12.0 | O 36%, Ag 33%, In 29% |
| 68.2 | A | 0 | 0.0511 | 0.359 | 0.561 | 0.74 | 4.4 | In 63%, O 29% |
| 70.1 | A | 0 | 0.0768 | 0.539 | 0.850 | 0.75 | 6.3 | O 56%, In 20%, Ag 17% |
| 79.9 | A | 0.0011 | 0.366 | 2.61 | 2.72 | 0.73 | 15.8 | O 59%, Ag 19%; shifts NO₃ groups |
| 85.4 | A | 0.0148 | 0.0450 | 0.980 | 1.01 | 0.16 | 5.2 | Ag 43%, O 39% |
| 86.9 | A | 0.0065 | 0.190 | 1.63 | 2.38 | 0.54 | 11.9 | O 54%, In 29% |
| 89.9 | A | 0.0140 | 0.694 | 5.49 | 3.86 | 0.61 | 18.1 | O 58%, Ag 24% |
| 99.0 | A | 0.0032 | 0.181 | 1.41 | 1.64 | 0.63 | 6.5 | Ag 47%, O 33%, In 16% |
| 108.8 | A | 0.0090 | 0.0149 | 0.510 | 0.752 | 0.10 | 2.5 | O 41%, In 31%, Ag 21% |
| 110.8 | A | 0.0104 | 0.298 | 2.55 | 2.23 | 0.54 | 7.2 | O 62% |
| 116.7 | A | 0.0338 | 0.216 | 3.03 | 2.92 | 0.27 | 8.6 | O 55%, Ag 22% |
| 120.1 | A | 0.0001 | 0.181 | 1.27 | 1.20 | 0.75 | 3.3 | O 53%, In 32% |
| 121.7 | A | 0.0375 | 0.125 | 2.56 | 2.78 | 0.17 | 7.6 | O 52%, In 32% |
| 127.5 | A | 0.0300 | 0.500 | 4.85 | 4.82 | 0.45 | 12.1 | O 56%, In 19%, Ag 16% |
| 135.8 | A | 0.0300 | 0.511 | 4.93 | 5.85 | 0.45 | 13.1 | O 53%, Ag 28% |
| 139.2 | A | 0.0395 | 1.39 | 11.5 | 10.8 | 0.57 | 23.3 | O 67%, Ag 19% |
| 147.8 | A | 0.0653 | 1.60 | 14.1 | 14.6 | 0.51 | 28.3 | O 70%, Ag 17% |
| 154.5 | A | 0.0050 | 0.216 | 1.74 | 2.28 | 0.60 | 4.1 | O 71% |
| 158.9 | A | 0.0024 | 1.03 | 7.33 | 5.28 | 0.73 | 9.1 | O 91%; turns NO₃ groups |
| 161.1 | A | 0.0144 | 0.313 | 2.84 | 4.90 | 0.49 | 8.2 | O 81%; turns NO₃ groups |
| 163.2 | A | 0.0098 | 2.87 | 20.6 | 16.4 | 0.72 | 26.8 | O 82% |
| 167.2 | A | 0.0049 | 0.518 | 3.85 | 4.88 | 0.68 | 7.7 | O 72%; shifts NO₃ groups |
| 173.5 | A | 0.0071 | 0.602 | 4.53 | 4.74 | 0.66 | 7.0 | O 79%; shifts NO₃ groups |
| 179.2 | A | 0.0138 | 0.146 | 1.64 | 4.45 | 0.36 | 6.2 | O 87%; turns NO₃ groups |
| 188.1 | A | 0.0014 | 1.69 | 11.9 | 9.91 | 0.74 | 12.8 | O 85%; turns NO₃ groups |
| 204.8 | A | 0.0042 | 2.37 | 16.8 | 14.7 | 0.74 | 16.5 | O 85% |
| 212.4 | A | 0.122 | 0.221 | 7.02 | 6.90 | 0.10 | 7.3 | In 66%, O 29% |
| 215.8 | A | 0.0004 | 0.0737 | 0.534 | 0.561 | 0.71 | 0.6 | In 76%, O 22% |
| 232.2 | A | 0.0061 | 0.794 | 5.83 | 6.46 | 0.69 | 5.9 | O 92%; turns NO₃ groups |
| 236.1 | A | 0.130 | 3.04 | 27.1 | 28.3 | 0.51 | 25.3 | O 78%, In 16%; turns NO₃ groups |
| 244.4 | A | 0.162 | 3.24 | 30.0 | 28.6 | 0.48 | 24.2 | O 92% |
| 250.3 | A | 0.0138 | 1.49 | 11.1 | 11.2 | 0.68 | 9.1 | O 88%; turns NO₃ groups |
| 259.8 | A | 0.0521 | 1.10 | 10.0 | 9.03 | 0.49 | 6.9 | O 73%, In 19%; stretches In–O |
| 274.5 | A | 0.0202 | 0.0488 | 1.25 | 1.09 | 0.13 | 0.8 | O 90% |
| 339.1 | A | 0.0008 | 1.09 | 7.68 | 7.70 | 0.74 | 3.9 | O 100%; stretches In–O |
| 360.4 | A | 0.103 | 0.437 | 7.71 | 6.94 | 0.20 | 3.3 | O 86%; stretches In–O |
| 422.2 | A | 0.878 | 0.682 | 44.3 | 35.2 | 0.05 | 13.2 | O 93%; stretches In–O |
| 430.5 | A | 0.0009 | 0.0018 | 0.0520 | 8.60 | 0.12 | 3.1 | O 84%, In 16%; stretches In–O |
| 458.8 | A | 4.38 | 3.71 | 223 | 205 | 0.05 | 68.3 | O 93%; stretches In–O |
| 493.9 | A | 1.16 | 1.83 | 65.0 | 38.8 | 0.09 | 11.7 | O 91%; stretches In–O |
| 519.2 | A | 0.0669 | 0.144 | 4.02 | 3.25 | 0.12 | 0.9 | O 90%; stretches In–O |
| 578.5 | A | 0.0049 | 0.712 | 5.20 | 5.05 | 0.70 | 1.2 | O 94%; stretches In–O |
| 614.3 | A | 0.0048 | 0.0738 | 0.734 | 0.563 | 0.43 | 0.1 | O 95%; stretches In–O |
| 700.0 | A | 0.0205 | 0.260 | 2.74 | 2.73 | 0.40 | 0.5 | O 94%; bends NO₃ groups |
| 705.3 | A | 0.0393 | 2.12 | 16.6 | 16.6 | 0.62 | 3.1 | O 93%; bends NO₃ groups |
| 708.6 | A | 0.607 | 4.85 | 61.2 | 59.1 | 0.31 | 11.1 | O 93%; bends NO₃ groups |
| 708.9 | A | 0.0310 | 0.413 | 4.29 | 6.41 | 0.41 | 1.2 | O 94%; bends NO₃ groups |
| 713.3 | A | 0.137 | 3.73 | 32.3 | 33.0 | 0.53 | 6.2 | O 95%; stretches In–O |
| 716.7 | A | 0.300 | 5.56 | 52.4 | 51.9 | 0.47 | 9.6 | O 92%; bends NO₃ groups |
| 726.3 | A | 0.0510 | 3.15 | 24.4 | 24.6 | 0.63 | 4.5 | O 93%; bends NO₃ groups |
| 750.3 | A | 0.0625 | 1.33 | 12.1 | 12.4 | 0.49 | 2.2 | O 92%; bends NO₃ groups |
| 751.7 | A | 0.0037 | 5.52 | 38.8 | 38.6 | 0.74 | 6.7 | O 90%; bends NO₃ groups |
| 786.0 | A | 0.0455 | 0.376 | 4.68 | 5.03 | 0.32 | 0.8 | N 75%, O 25%; bends NO₃ groups |
| 786.2 | A | 0.0022 | 1.16 | 8.23 | 7.96 | 0.73 | 1.3 | N 75%, O 25%; bends NO₃ groups |
| 788.2 | A | 0.101 | 0.857 | 10.6 | 10.2 | 0.32 | 1.7 | N 76%, O 24%; bends NO₃ groups |
| 791.1 | A | 0.0530 | 1.12 | 10.2 | 10.6 | 0.49 | 1.7 | N 73%, O 27%; bends NO₃ groups |
| 1050.8 | A | 6.62 | 9.98 | 368 | 363 | 0.09 | 41.5 | O 95%; stretches N–O |
| 1068.2 | A | 12.0 | 11.0 | 617 | 616 | 0.06 | 69.0 | O 99%; stretches N–O symmetrically |
| 1074.7 | A | 14.2 | 10.7 | 715 | 785 | 0.05 | 87.2 | O 100%; stretches N–O symmetrically |
| 1077.4 | A | 18.9 | 16.0 | 963 | 903 | 0.05 | 100.0 | O 99%; stretches N–O symmetrically |
| 1308.9 | A | 0.796 | 2.96 | 56.5 | 37.8 | 0.19 | 3.3 | N 68%, O 32%; stretches N–O out of phase |
| 1326.1 | A | 0.0374 | 10.4 | 74.6 | 63.9 | 0.72 | 5.4 | N 71%, O 29%; stretches N–O out of phase |
| 1347.7 | A | 0.318 | 2.16 | 29.4 | 27.4 | 0.28 | 2.3 | N 71%, O 29%; stretches N–O out of phase |
| 1371.8 | A | 0.142 | 2.29 | 22.4 | 23.8 | 0.44 | 1.9 | N 71%, O 29%; stretches N–O out of phase |
| 1394.8 | A | 0.519 | 1.20 | 31.7 | 25.7 | 0.13 | 2.0 | N 71%, O 29%; stretches N–O out of phase |
| 1410.0 | A | 0.430 | 4.95 | 54.0 | 58.3 | 0.38 | 4.6 | N 71%, O 29%; stretches N–O out of phase |
| 1436.9 | A | 0.0590 | 23.2 | 165 | 127 | 0.73 | 9.7 | N 70%, O 30%; stretches N–O out of phase |
| 1459.0 | A | 0.608 | 6.68 | 74.1 | 72.7 | 0.37 | 5.4 | N 70%, O 30%; stretches N–O out of phase |

The Raman tensors are static ones, which hold for a laser well below the crystal's electronic transitions. On its k-mesh, r²SCAN+rVV10 gives a gap of 1.86 eV and a smallest direct gap of 1.95 eV. The r²SCAN run for the field gives a gap of 1.90 eV on its own mesh. The laser's 2.33 eV is above every gap calculated here, so the crystal is likely to absorb the light and scatter it resonantly.

These gaps are only a guide to where absorption starts, since semilocal functionals tend to make gaps too small, a k-mesh can miss the band edges, and excitons are left out. The modes' frequencies and symmetries don't depend on the laser, but the strengths are those of scattering far from resonance, and a spectrum measured with this laser may have different ones.

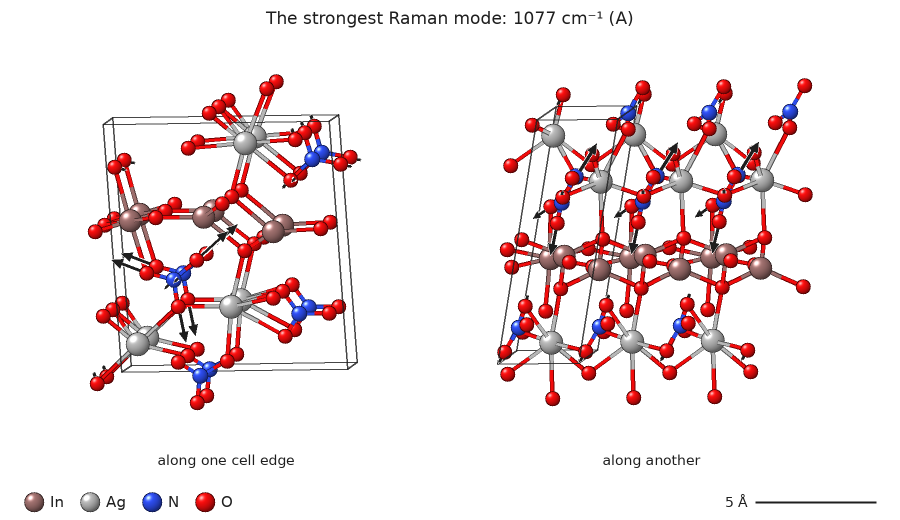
The strongest Raman mode of polymorph S10 of In3Ag3N4O16, at 1077 cm⁻¹ (A). Its kinetic energy and motion: O 99%; stretches N–O symmetrically. The arrows give the atoms' displacements, much enlarged and seen along two edges of the cell. Those under 15% of the largest are left out.

With each line a Lorentzian of 6 cm⁻¹, an assumed width, the spectrum's peaks are as follows, in % of the tallest.

| cm⁻¹ | Height |
| --- | --- |
| 29 | 50.9 |
| 35 | 37.6 |
| 42 | 24.4 |
| 55 | 18.8 |
| 67 | 14.0 |
| 80 | 14.4 |
| 89 | 18.8 |
| 99 | 7.3 |
| 111 | 8.8 |
| 118 | 10.6 |
| 121 | 11.4 |
| 128 | 12.1 |
| 139 | 21.5 |
| 148 | 21.8 |
| 163 | 25.7 |
| 173 | 9.0 |
| 179 | 7.4 |
| 188 | 9.7 |
| 205 | 11.7 |
| 212 | 7.0 |
| 236 | 19.2 |
| 244 | 18.3 |
| 260 | 5.8 |
| 274 | 1.1 |
| 339 | 2.6 |
| 360 | 2.2 |
| 422 | 8.6 |
| 430 | 3.4 |
| 459 | 41.9 |
| 494 | 7.5 |
| 519 | 0.8 |
| 578 | 0.8 |
| 614 | 0.2 |
| 709 | 10.4 |
| 716 | 9.2 |
| 726 | 3.8 |
| 752 | 5.4 |
| 788 | 2.6 |
| 1051 | 28.1 |
| 1069 | 58.9 |
| 1076 | 100.0 |
| 1309 | 2.1 |
| 1326 | 3.4 |
| 1348 | 1.5 |
| 1372 | 1.3 |
| 1395 | 1.4 |
| 1410 | 2.9 |
| 1437 | 6.0 |
| 1459 | 3.4 |

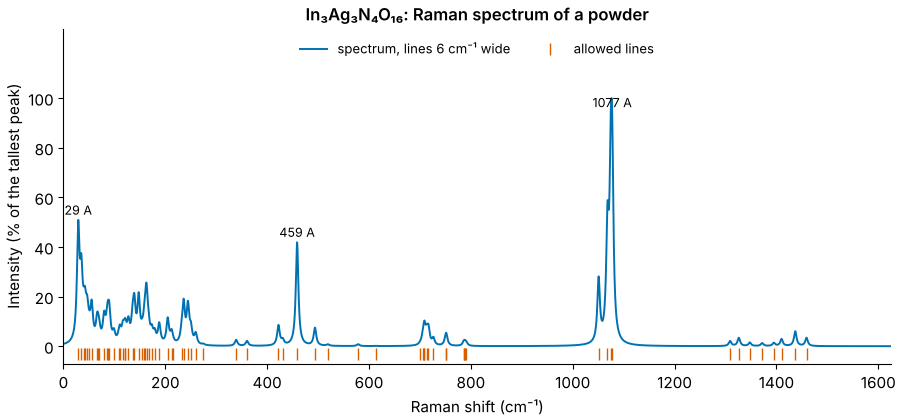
The Stokes Raman spectrum of a powder of polymorph S10 of In3Ag3N4O16, for a laser at 532 nm and 300 K, with resonance left out, with an assumed width of 6 cm⁻¹. The ticks mark every real line that symmetry allows.

## Error bars

The program's estimate of 0.019 Å² is 0% of the largest slope, 18 Å². An area goes as a slope's square, so the strongest lines' areas are within about 1%, and weak lines' less well.

The error bars are numerical, and rounded up. They leave out the functional's own error, which is usually the larger, and all effects of temperature.

```
Our DFT code, r²SCAN, the Raman tensors by third-order perturbation theory: 26 atoms (P1 at rest), 7×3×3 k-points, 500 eV, 23 s on one NVIDIA H100 GPU
```

## Limits

The polarisability is the static one. Widths are assumed, and overtones and longitudinal lines are left out.
